# The orderings of Na2Cu4TeCl8 on framework F1

The nominal charges in Na2Cu4TeCl8 are Na +1, Cu +2, Te -2 and Cl -1. This lists ways in which its elements can be arranged on one framework, each relaxed, atoms and cell together. These energies come from a learned interatomic potential, not from DFT, and are for static structures at zero pressure.

Framework F1 was taken from state S2. In its cell of 30 atoms, Na and Cu share sites, which gives 495 arrangements. With the shared sites taken as alike it has space group P1, and 2 symmetry operations map the cell on itself. Symmetry leaves 255 distinct ones, and all were relaxed. In 165 the atoms left the framework as they relaxed.

The mean cell, in Å and degrees: a 8.564, b 9.509, c 9.654, α 108.0, β 77.9, γ 109.5
Its other atoms, in fractional coordinates:
Te 0.151 0.382 0.312
Te 0.647 0.871 0.805
Cl 0.434 0.279 0.301
Cl 0.207 0.232 0.998
Cl 0.284 0.819 0.390
Cl 0.202 0.608 0.940
Cl 0.999 0.890 0.201
Cl 0.059 0.105 0.599
Cl 0.635 0.004 0.059
Cl 0.920 0.461 0.288
Cl 0.929 0.776 0.804
Cl 0.697 0.723 0.492
Cl 0.800 0.322 0.901
Cl 0.698 0.098 0.422
Cl 0.499 0.383 0.700
Cl 0.576 0.600 0.092
Cl 0.149 0.509 0.567
Cl 0.420 0.953 0.775
The shared sites:
1 0.001 0.784 0.515
2 0.641 0.821 0.297
3 0.490 0.615 0.872
4 0.333 0.095 0.447
5 0.102 0.969 0.981
6 0.223 0.715 0.171
7 0.515 0.292 0.031
8 0.129 0.311 0.810
9 0.986 0.122 0.365
10 0.856 0.598 0.957
11 0.591 0.464 0.488
12 0.726 0.200 0.665

Each line gives the elements on the shared sites in that order, the space group before relaxing if it isn't P1, the number of arrangements that symmetry makes the same as this one, the relaxed volume in Å³/atom, and the energy in meV per atom above the lowest state of Na2Cu4TeCl8 that the search found. These are the 100 lowest of the 255, in no order.

Cu Na Cu Na Cu Na Cu Na Cu Cu Cu Cu, ×2, 23.00, +17.3, left the framework
Na Cu Cu Cu Na Cu Cu Cu Cu Na Na Cu, ×2, 23.27, +26.8, left the framework
Cu Cu Cu Cu Na Na Cu Na Cu Cu Na Cu, ×2, 23.44, +22.5, left the framework
Cu Cu Cu Cu Cu Na Na Na Cu Cu Na Cu, ×2, 23.11, +24.9, left the framework
Cu Cu Cu Na Cu Na Na Na Cu Cu Cu Cu, ×2, 23.09, +26.8, left the framework
Na Cu Cu Na Cu Cu Na Cu Cu Na Cu Cu, ×1, 23.16, +6.6, left the framework
Cu Na Cu Cu Cu Na Cu Na Cu Cu Na Cu, ×2, 22.72, +27.3, left the framework
Na Na Cu Cu Cu Cu Cu Cu Cu Na Na Cu, ×2, 23.25, +18.8, left the framework
Na Na Cu Cu Na Cu Na Cu Cu Cu Cu Cu, ×2, 23.16, +12.5
Cu Cu Cu Na Cu Cu Cu Na Cu Na Cu Na, ×2, 22.93, +16.0, left the framework
Na Cu Cu Na Cu Cu Na Cu Cu Cu Na Cu, ×2, 22.83, +16.7
Na Cu Cu Na Na Cu Cu Cu Cu Cu Na Cu, ×2, 23.12, +28.2
Cu Na Cu Cu Cu Na Cu Na Cu Na Cu Cu, ×2, 23.18, +18.6, left the framework
Na Na Cu Na Cu Cu Cu Cu Cu Cu Na Cu, ×2, 23.18, +25.1
Cu Cu Cu Cu Cu Cu Na Na Na Cu Na Cu, ×2, 23.29, +21.0, left the framework
Cu Cu Cu Cu Cu Na Na Na Cu Na Cu Cu, ×2, 23.40, +30.5
Na Cu Cu Cu Cu Cu Na Na Cu Na Cu Cu, ×2, 23.14, +7.6
Na Cu Cu Cu Na Cu Cu Na Cu Na Cu Cu, ×2, 23.10, +17.9, left the framework
Cu Cu Cu Na Na Cu Na Cu Cu Cu Cu Na, ×2, 22.76, +20.7, left the framework
Na Cu Cu Na Na Cu Cu Na Cu Cu Cu Cu, ×2, 23.52, +19.2
Cu Na Cu Cu Cu Na Cu Cu Cu Na Na Cu, ×2, 23.56, +28.4, left the framework
Na Na Na Cu Cu Cu Na Cu Cu Cu Cu Cu, ×2, 23.42, +26.2
Na Cu Cu Na Cu Cu Na Na Cu Cu Cu Cu, ×2, 23.04, +9.1
Cu Cu Cu Cu Na Cu Na Cu Cu Na Cu Na, ×2, 22.75, +24.1, left the framework
Cu Cu Cu Cu Na Na Cu Cu Cu Cu Na Na, ×1, 22.66, +15.0, left the framework
Na Cu Cu Cu Cu Na Cu Na Cu Na Cu Cu, ×2, 22.94, +23.5, left the framework
Cu Na Cu Na Na Cu Cu Cu Cu Cu Na Cu, ×2, 23.05, +27.5, left the framework
Na Cu Cu Cu Na Cu Cu Na Cu Cu Cu Na, ×2, 23.48, +28.6
Na Cu Cu Cu Cu Na Cu Na Cu Cu Na Cu, ×2, 23.47, +26.4, left the framework
Cu Na Cu Na Na Cu Cu Cu Cu Na Cu Cu, ×2, 22.99, +21.5, left the framework
Na Cu Cu Cu Cu Cu Na Na Cu Cu Cu Na, ×2, 23.46, +17.9
Cu Na Cu Cu Na Cu Cu Cu Cu Na Na Cu, ×2, 23.64, +24.5, left the framework
Na Cu Na Na Cu Cu Cu Cu Cu Cu Cu Na, ×2, 23.58, +29.7, left the framework
Cu Na Cu Cu Cu Na Na Cu Na Cu Cu Cu, ×2, 23.53, +28.4, left the framework
Na Cu Cu Na Cu Na Cu Na Cu Cu Cu Cu, ×2, 22.94, +19.0, left the framework
Cu Cu Cu Na Na Cu Na Cu Cu Na Cu Cu, ×2, 23.36, +27.1
Na Cu Cu Na Cu Cu Cu Cu Na Cu Na Cu, ×2, 22.78, +26.4, left the framework
Cu Na Cu Cu Cu Cu Na Na Cu Cu Na Cu, ×2, 23.26, +13.5
Cu Na Cu Cu Na Cu Cu Na Cu Cu Na Cu, ×1, 22.63, +18.3, left the framework
Na Na Cu Cu Cu Cu Na Cu Na Cu Cu Cu, ×2, 23.20, +29.4
Cu Na Cu Na Na Cu Cu Na Cu Cu Cu Cu, ×2, 22.73, +18.7, left the framework
Na Cu Cu Cu Cu Cu Na Cu Cu Na Cu Na, ×2, 23.30, +22.8
Na Cu Cu Cu Na Cu Cu Cu Cu Na Cu Na, ×2, 23.23, +28.2, left the framework
Cu Na Cu Na Cu Cu Na Na Cu Cu Cu Cu, ×2, 23.17, +12.7
Na Cu Cu Cu Cu Cu Na Cu Cu Cu Na Na, ×2, 23.21, +28.4
Na Cu Cu Cu Na Cu Cu Cu Cu Cu Na Na, ×2, 23.26, +25.6, left the framework
Cu Na Na Na Cu Cu Cu Cu Cu Na Cu Cu, ×2, 23.54, +22.3, left the framework
Na Cu Cu Na Na Cu Cu Cu Cu Cu Cu Na, ×2, 23.13, +30.6
Cu Na Cu Cu Cu Cu Na Na Cu Na Cu Cu, ×2, 23.19, +13.5
Na Na Cu Cu Na Na Cu Cu Cu Cu Cu Cu, ×2, 23.84, +24.7
Na Cu Cu Na Cu Cu Na Cu Cu Cu Cu Na, ×2, 22.86, +14.3, left the framework
Na Cu Cu Cu Na Na Cu Na Cu Cu Cu Cu, ×2, 23.83, +28.6, left the framework
Na Cu Cu Cu Cu Na Na Na Cu Cu Cu Cu, ×2, 23.27, +23.5
Cu Cu Cu Na Cu Cu Na Cu Cu Na Na Cu, ×2, 23.54, +27.1
Cu Cu Cu Na Cu Na Cu Cu Cu Na Cu Na, ×1, 23.22, +28.0
Cu Na Cu Cu Na Cu Na Cu Cu Na Cu Cu, ×2, 23.31, +23.8
Na Cu Cu Na Cu Cu Cu Na Cu Cu Cu Na, ×2, 23.22, +29.7
Na Na Cu Cu Cu Na Cu Na Cu Cu Cu Cu, ×2, 23.17, +25.2
Cu Cu Cu Na Na Cu Cu Cu Cu Na Na Cu, ×1, 23.12, +30.4
Cu Na Cu Cu Na Cu Na Cu Cu Cu Na Cu, ×2, 23.35, +24.3
Cu Na Cu Cu Cu Na Cu Cu Na Na Cu Cu, ×2, 23.60, +29.7, left the framework
Na Cu Cu Cu Cu Cu Cu Na Cu Na Cu Na, ×2, 23.40, +23.9
Na Cu Cu Cu Cu Cu Na Cu Na Na Cu Cu, ×2, 23.31, +28.5, left the framework
Na Cu Cu Cu Na Cu Na Cu Cu Cu Cu Na, ×2, 22.62, +14.9, left the framework
Cu Na Cu Na Cu Cu Cu Na Cu Na Cu Cu, ×1, 23.66, +14.0
Na Na Cu Cu Cu Na Cu Cu Cu Cu Na Cu, ×2, 23.52, +26.7
Cu Cu Cu Na Na Cu Cu Na Cu Na Cu Cu, ×2, 23.34, +27.3
Cu Cu Cu Na Cu Cu Na Na Cu Na Cu Cu, ×2, 23.53, +15.4
Na Na Cu Cu Cu Na Cu Cu Cu Na Cu Cu, ×2, 23.30, +23.3
Cu Cu Cu Na Cu Cu Na Na Cu Cu Na Cu, ×2, 23.41, +16.0, left the framework
Cu Na Cu Cu Na Cu Na Na Cu Cu Cu Cu, ×2, 23.00, +16.7
Na Cu Cu Na Cu Cu Cu Cu Cu Na Cu Na, ×2, 23.19, +29.3
Na Cu Cu Cu Cu Cu Na Cu Na Cu Na Cu, ×2, 22.85, +15.8, left the framework
Cu Na Na Na Cu Cu Na Cu Cu Cu Cu Cu, ×2, 23.54, +28.9
Cu Na Cu Na Cu Cu Cu Na Cu Cu Na Cu, ×2, 23.25, +20.6, left the framework
Cu Cu Cu Na Cu Na Cu Na Cu Na Cu Cu, ×2, 23.04, +23.0, left the framework
Cu Na Cu Cu Cu Cu Na Na Na Cu Cu Cu, ×2, 23.23, +29.3, left the framework
Na Na Cu Cu Na Cu Cu Cu Cu Cu Na Cu, ×2, 23.69, +19.3, left the framework
Na Na Cu Cu Cu Cu Na Cu Cu Cu Na Cu, ×2, 23.20, +12.7
Na Cu Cu Na Na Cu Na Cu Cu Cu Cu Cu, ×2, 23.02, +18.6
Na Cu Cu Cu Na Cu Na Cu Cu Cu Na Cu, ×1, 22.91, +18.0, left the framework
Na Cu Cu Cu Cu Na Cu Cu Na Na Cu Cu, ×2, 23.56, +30.1, left the framework
Na Na Cu Na Na Cu Cu Cu Cu Cu Cu Cu, ×2, 22.80, +14.7, left the framework
Na Cu Cu Cu Cu Na Na Cu Cu Cu Cu Na, ×1, 23.32, +17.3, left the framework
Cu Cu Cu Cu Cu Cu Na Na Cu Na Cu Na, ×2, 23.51, +24.9
Cu Cu Na Cu Cu Na Na Cu Cu Na Cu Cu, ×2, 23.14, +27.4, left the framework
Cu Cu Cu Cu Cu Na Cu Na Cu Na Na Cu, ×2, 22.93, +27.5, left the framework
Na Cu Cu Cu Cu Na Cu Cu Na Cu Na Cu, ×2, 23.13, +25.1, left the framework
Cu Na Cu Cu Na Na Cu Na Cu Cu Cu Cu, ×2, 23.20, +23.1, left the framework
Cu Na Cu Cu Cu Na Na Na Cu Cu Cu Cu, ×2, 23.06, +21.3, left the framework
Na Na Cu Cu Cu Cu Na Na Cu Cu Cu Cu, ×1, 23.22, +1.4
Cu Cu Cu Na Cu Cu Na Cu Cu Na Cu Na, ×2, 22.64, +16.5, left the framework
Cu Na Cu Cu Na Na Cu Cu Cu Na Cu Cu, ×2, 23.77, +30.7, left the framework
Na Na Na Na Cu Cu Cu Cu Cu Cu Cu Cu, ×2, 23.73, +27.7, left the framework
Cu Na Cu Na Na Na Cu Cu Cu Cu Cu Cu, ×2, 23.55, +28.3, left the framework
Na Cu Cu Cu Cu Cu Cu Na Cu Na Na Cu, ×2, 23.51, +17.1, left the framework
Cu Cu Cu Na Cu Cu Cu Cu Na Na Na Cu, ×2, 23.16, +28.2, left the framework
Na Cu Cu Na Cu Cu Cu Na Cu Na Cu Cu, ×2, 23.10, +16.0
Cu Na Cu Cu Cu Cu Na Cu Na Na Cu Cu, ×2, 23.52, +17.6, left the framework
Cu Na Cu Cu Na Na Cu Cu Cu Cu Na Cu, ×2, 23.70, +29.2, left the framework

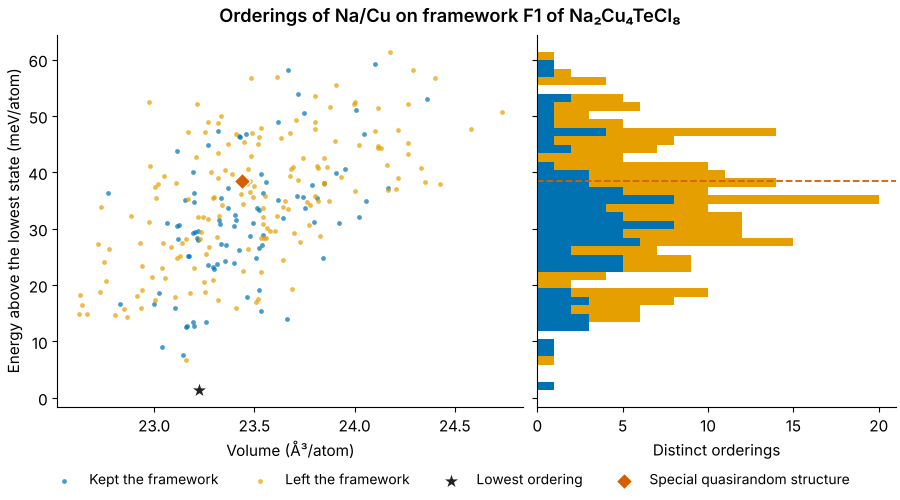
The 255 distinct orderings of Na/Cu in the 30-atom cell of framework F1 lie from +1.4 to +61.4 meV/atom once relaxed. The special quasirandom structure lies at +38.5. The mean over all arrangements is +33.9. In 165 the atoms left the framework.
